# Phonon polaritons: BeXe5Cl12, polymorph S42

The nominal charges in BeXe5Cl12 are Be +2, Xe +2 and Cl -1.

The modes are from r²SCAN+rVV10, and the response to a field from r²SCAN, in our DFT code.

Light and a polar vibration of the same frequency mix into a phonon polariton. Its wave vector is k = 2πν√ε(ν), where ε(ν) is ε∞ plus each mode's S/(ν₀² − ν²). The strengths S follow from the Born charges and the modes, and are printed in the log of the infrared spectrum.

With ε∞ of 2.693, 2.581 and 2.473 along x, y and z, and without damping, these give the following. A dash marks a negative permittivity, at which no wave travels. Only the diagonal is used, which is approximate in a crystal of this low symmetry.

| cm⁻¹ | ε xx | ε yy | ε zz | k/2π along x, y, z's fields (cm⁻¹) |
| --- | --- | --- | --- | --- |
| 10.4 | 3.46 | 3.13 | 2.71 | 19 18 17 |
| 20.4 | 3.15 | 3.17 | 2.72 | 36 36 34 |
| 30.4 | 3.37 | 1.00 | 2.67 | 56 30 50 |
| 40.4 | 149.13 | 28.28 | 8.13 | 493 215 115 |
| 50.4 | 4.93 | 3.13 | 2.38 | 112 89 78 |
| 60.4 | 4.22 | 1.19 | 2.90 | 124 66 103 |
| 70.4 | 3.16 | 2.84 | 3.12 | 125 119 124 |
| 80.4 | 0.64 | 2.38 | 1.29 | 64 124 91 |
| 90.4 | 2.82 | 1.64 | 2.44 | 152 116 141 |
| 100.4 | 5.04 | 3.64 | 3.11 | 225 192 177 |
| 110.4 | 4.19 | 3.17 | 2.98 | 226 197 190 |
| 120.4 | 2.49 | 2.60 | 2.66 | 190 194 196 |
| 130.4 | 2.70 | 2.33 | 2.25 | 214 199 196 |
| 140.4 | 2.77 | 2.47 | 2.41 | 234 221 218 |
| 150.4 | 2.81 | 2.51 | 2.44 | 252 238 235 |
| 160.4 | 2.84 | 2.54 | 2.47 | 270 256 252 |
| 170.4 | 2.86 | 2.54 | 2.44 | 288 272 266 |
| 180.4 | 2.87 | 2.56 | 2.47 | 306 289 284 |
| 190.4 | 2.88 | 2.57 | 2.48 | 323 305 300 |
| 200.4 | 2.90 | 2.58 | 2.49 | 341 322 316 |
| 210.4 | 2.91 | 2.59 | 2.49 | 359 339 332 |
| 220.4 | 2.92 | 2.60 | 2.50 | 377 355 348 |
| 230.4 | 2.93 | 2.60 | 2.50 | 394 372 364 |
| 240.4 | 2.94 | 2.61 | 2.51 | 412 388 380 |
| 250.4 | 2.95 | 2.61 | 2.51 | 430 405 397 |
| 260.4 | 2.96 | 2.62 | 2.51 | 448 421 413 |
| 270.4 | 2.98 | 2.62 | 2.51 | 466 438 429 |
| 280.4 | 2.99 | 2.63 | 2.52 | 485 455 445 |
| 290.4 | 3.00 | 2.62 | 2.52 | 503 470 461 |
| 300.4 | 3.02 | 2.63 | 2.52 | 522 487 477 |
| 310.4 | 3.03 | 2.63 | 2.52 | 541 503 493 |
| 320.4 | 3.05 | 2.63 | 2.52 | 560 520 509 |
| 330.4 | 3.07 | 2.64 | 2.53 | 579 537 525 |
| 340.4 | 3.09 | 2.64 | 2.53 | 598 553 541 |
| 350.4 | 3.12 | 2.64 | 2.53 | 619 570 557 |
| 360.4 | 3.15 | 2.65 | 2.53 | 639 586 574 |
| 370.4 | 3.18 | 2.65 | 2.54 | 661 603 590 |
| 380.4 | 3.22 | 2.66 | 2.54 | 683 620 606 |
| 390.4 | 3.28 | 2.66 | 2.54 | 707 637 622 |
| 400.4 | 3.34 | 2.67 | 2.54 | 732 654 639 |
| 410.4 | 3.44 | 2.67 | 2.55 | 761 671 655 |
| 420.4 | 7.19 | 2.81 | 2.55 | 1127 705 672 |
| 430.4 | 3.53 | 2.68 | 2.56 | 809 704 688 |
| 440.4 | 3.74 | 2.69 | 2.56 | 851 722 705 |
| 450.4 | 4.00 | 2.70 | 2.57 | 901 740 722 |
| 460.4 | 4.42 | 2.71 | 2.58 | 968 758 739 |
| 470.4 | 5.25 | 2.74 | 2.59 | 1077 778 757 |
| 480.4 | 7.63 | 2.79 | 2.61 | 1327 803 776 |
| 490.4 | 93.72 | 2.58 | 2.60 | 4748 788 790 |
| 500.4 | -2.66 | 2.42 | 2.65 | – 778 815 |
| 510.4 | -0.03 | 2.64 | 2.53 | – 829 811 |
| 520.4 | 0.99 | 2.68 | 2.61 | 518 852 841 |
| 530.4 | 1.40 | 2.72 | 2.58 | 627 875 852 |
| 540.4 | 1.67 | 2.75 | 2.62 | 698 896 874 |
| 550.4 | 1.85 | 2.79 | 2.64 | 749 919 895 |
| 560.4 | 1.98 | 2.83 | 2.68 | 789 943 917 |
| 570.4 | 2.08 | 2.89 | 2.72 | 822 969 941 |
| 580.4 | 2.15 | 2.98 | 2.79 | 851 1001 969 |
| 590.4 | 2.21 | 3.13 | 2.89 | 878 1045 1003 |
| 600.4 | 2.26 | 3.48 | 3.09 | 903 1120 1056 |
| 610.4 | 2.31 | 4.99 | 3.72 | 927 1364 1178 |
| 620.4 | 2.38 | 0.44 | 6.96 | 957 412 1636 |
| 630.4 | 2.34 | 1.46 | 0.95 | 965 761 614 |
| 640.4 | 2.38 | 1.95 | 1.79 | 987 895 856 |
| 650.4 | 2.40 | 2.14 | 2.03 | 1008 952 926 |
| 660.4 | 2.42 | 2.24 | 2.14 | 1028 989 967 |
| 670.4 | 2.44 | 2.31 | 2.21 | 1047 1019 997 |
| 680.4 | 2.45 | 2.35 | 2.26 | 1066 1043 1023 |
| 690.4 | 2.47 | 2.38 | 2.29 | 1085 1066 1045 |
| 700.4 | 2.49 | 2.41 | 2.32 | 1104 1087 1067 |
| 710.4 | 2.49 | 2.43 | 2.33 | 1121 1107 1085 |
| 720.4 | 2.50 | 2.44 | 2.35 | 1140 1126 1104 |
| 730.4 | 2.51 | 2.46 | 2.36 | 1158 1144 1122 |
| 740.4 | 2.52 | 2.47 | 2.37 | 1175 1163 1140 |
| 750.4 | 2.53 | 2.47 | 2.38 | 1193 1180 1157 |
| 760.4 | 2.54 | 2.48 | 2.39 | 1211 1198 1174 |
| 770.4 | 2.54 | 2.49 | 2.39 | 1228 1216 1192 |
| 780.4 | 2.55 | 2.50 | 2.40 | 1246 1233 1208 |
| 790.4 | 2.55 | 2.50 | 2.40 | 1263 1250 1225 |
| 800.4 | 2.56 | 2.51 | 2.41 | 1281 1267 1242 |
| 810.4 | 2.57 | 2.51 | 2.41 | 1298 1284 1258 |
| 820.4 | 2.57 | 2.51 | 2.41 | 1315 1301 1275 |
| 830.4 | 2.57 | 2.52 | 2.42 | 1332 1317 1291 |
| 840.4 | 2.58 | 2.52 | 2.42 | 1350 1334 1307 |
| 850.4 | 2.58 | 2.52 | 2.42 | 1367 1351 1324 |
| 860.4 | 2.59 | 2.53 | 2.42 | 1384 1367 1340 |
| 870.4 | 2.59 | 2.53 | 2.43 | 1401 1384 1356 |

Where some of the whole tensor's principal values are negative and others positive the crystal is hyperbolic, and guides light on cones. These are the ranges over which the number of negative values stays the same, leaving out those narrower than 3 cm⁻¹:

| From (cm⁻¹) | To (cm⁻¹) | Signs |
| --- | --- | --- |
| 491 | 496 | one principal value negative |
| 496 | 500 | one principal value negative |
| 500 | 506 | one principal value negative |
| 507 | 511 | one principal value negative |
| 616 | 622 | one principal value negative |
| 623 | 628 | one principal value negative |

A flat face binds a surface polariton near where ε rises through −1, and a small sphere resonates where it rises through −2. Taking each axis as if it were isotropic, and leaving out crossings that lie within 1 cm⁻¹ of a mode with strength along that axis:

| Axis | ε = −1 (cm⁻¹) | ε = −2 (cm⁻¹) |
| --- | --- | --- |
| x | – | – |
| y | 619 | 619 |
| z | 626 | 625 |

With a break of under 0.5 cm⁻¹ taken as none, the widest band in which ε is under −1 is 616.1–619.2 cm⁻¹ along y and 622.6–625.9 cm⁻¹ along z. Such a band can end within 1 cm⁻¹ of a mode, and so at a crossing that the table leaves out. Along x, ε also falls under −1 (it is −2.66 at 500.4 cm⁻¹), but every crossing lies that close to a mode, so the table has none. The band there runs from 491.0 to 504.1 cm⁻¹, where ε rises through −1.

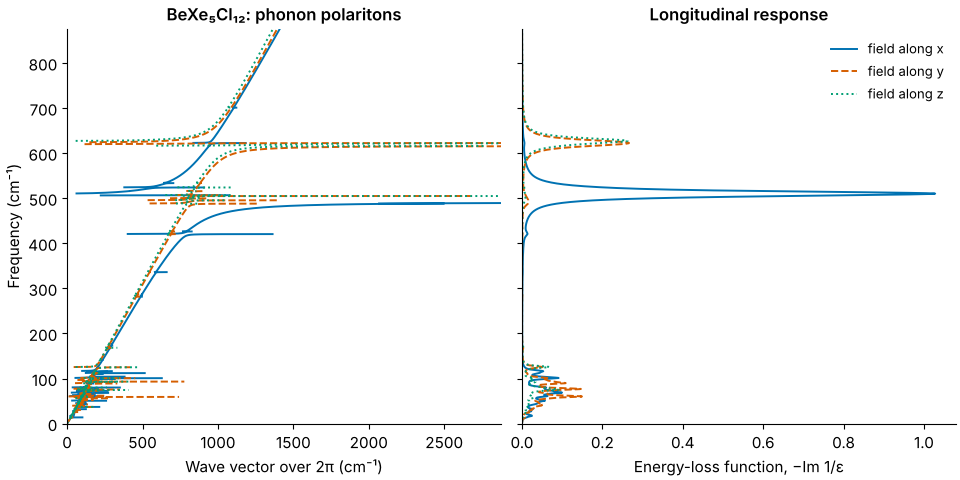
Left: the dispersion of light in polymorph S42 of BeXe5Cl12, without damping, for a field along each Cartesian axis. No wave travels where a curve is missing. Right: the energy-loss function with the assumed widths, which peaks at the longitudinal frequencies.

The widest ranges over which it is hyperbolic without a break, on a grid with steps of 0.15 cm⁻¹, are 491–506, 616–622 and 623–628 cm⁻¹.
